# Bound pairs of defects: K7Na7Tl7Ag7Hg8O18, polymorph F1

The nominal charges in K7Na7Tl7Ag7Hg8O18 are K +1, Na +1, Tl +1, Ag +1, Hg +1 and O -2.

Defects of opposite charge attract, and two antisites that undo each other can sit side by side. So the cheapest neutral exchanges or pairs of vacancies were put in one cell and relaxed, the first on its chosen site and the second on the nearest site of its kind. A vacancy near its own interstitial wasn't tried. Such a pair may heal, but where it doesn't it can be much cheaper than the two apart. Such a cell is neutral, but its dipole still meets its images. That is taken away as for two point charges, of the size that the two have when apart, in the static permittivity, and half of it joins the error bar, taken at their nominal charges if those are larger.

The supercell of 108 atoms, the settings of VASP's r²SCAN+rVV10, the formation energy and the crystal's chemical potentials are those of the native point defects. There the perfect cell's energy was −2239.5243 eV, and HSE06's band edges gave E_v = 1.947 eV and a gap of 1.25 eV.

## The K-on-Tl antisite with the Tl-on-K antisite

The two sites are 3.32 Å apart in the perfect crystal. VASP printed this energy after each step of the relaxation, in eV, and then these last iterations.

```
   1 F= -.22383395E+04 E0= -.22383395E+04  d E =-.211128E-18
   1 F= -.22386840E+04 E0= -.22386840E+04  d E =-.223868E+04
   2 F= -.22387479E+04 E0= -.22387479E+04  d E =-.223875E+04
   3 F= -.22387825E+04 E0= -.22387825E+04  d E =-.223878E+04
   4 F= -.22388028E+04 E0= -.22388028E+04  d E =-.223880E+04
   5 F= -.22388303E+04 E0= -.22388303E+04  d E =-.223883E+04
   6 F= -.22388344E+04 E0= -.22388344E+04  d E =-.223883E+04
   7 F= -.22388729E+04 E0= -.22388729E+04  d E =-.223887E+04
   8 F= -.22388952E+04 E0= -.22388952E+04  d E =-.223890E+04
   9 F= -.22389002E+04 E0= -.22389002E+04  d E =-.223890E+04
  10 F= -.22389107E+04 E0= -.22389107E+04  d E =-.223891E+04
  11 F= -.22389159E+04 E0= -.22389159E+04  d E =-.223892E+04
  12 F= -.22389207E+04 E0= -.22389207E+04  d E =-.223892E+04
  13 F= -.22389252E+04 E0= -.22389252E+04  d E =-.223893E+04
  14 F= -.22389284E+04 E0= -.22389284E+04  d E =-.223893E+04
  15 F= -.22389328E+04 E0= -.22389328E+04  d E =-.223893E+04
  16 F= -.22389364E+04 E0= -.22389364E+04  d E =-.223894E+04
  17 F= -.22389388E+04 E0= -.22389388E+04  d E =-.223894E+04
  18 F= -.22389410E+04 E0= -.22389410E+04  d E =-.223894E+04
  19 F= -.22389404E+04 E0= -.22389404E+04  d E =-.223894E+04
  20 F= -.22389416E+04 E0= -.22389416E+04  d E =-.223894E+04
  21 F= -.22389431E+04 E0= -.22389431E+04  d E =-.223894E+04
   1 F= -.22389441E+04 E0= -.22389441E+04  d E =-.308173E-27
   1 F= -.22389105E+04 E0= -.22389105E+04  d E =-.176716E-24
   1 F= -.22389434E+04 E0= -.22389434E+04  d E =-.104237E-27

       N       E                     dE             d eps       ncg     rms          rms(c)
...
DAV:   5    -0.223895354293E+04    0.38203E-01   -0.95419E-01  1056   0.177E+00    0.148E+00
DAV:   6    -0.223894644625E+04    0.70967E-02   -0.23363E-01  1144   0.912E-01    0.850E-01
DAV:   7    -0.223894453546E+04    0.19108E-02   -0.53030E-02  1136   0.434E-01    0.507E-01
DAV:   8    -0.223894358907E+04    0.94640E-03   -0.16826E-02  1104   0.242E-01    0.306E-01
DAV:   9    -0.223894348391E+04    0.10516E-03   -0.45170E-03  1064   0.132E-01    0.159E-01
DAV:  10    -0.223894341971E+04    0.64201E-04   -0.14156E-03   912   0.687E-02
   1 F= -.22389434E+04 E0= -.22389434E+04  d E =-.104237E-27

  free  energy   TOTEN  =     -2238.94341971 eV
  energy  without entropy=    -2238.94341971  energy(sigma->0) =    -2238.94341971
```

With the other k-point the same atoms gave this.

```
   1 F= -.22387539E+04 E0= -.22387539E+04  d E =-.151417E-25
```

Among the native defects, the two relaxed states gave these values.

| State | E_defect − E_perfect (eV) | Far atoms' constant (V) | E_corr (eV) | E_f against the pure elements, at E_F = 0 (eV) |
|---|---|---|---|---|
| K-on-Tl antisite at 0 | 46.309 | 0.000 | 0.000 | −0.80 |
| Tl-on-K antisite at 0 | −46.103 | 0.000 | 0.000 | 1.00 |

The pair's cell lies −2238.9434 − (−2239.5243) = 0.581 eV from the perfect one, and its largest force ended at 0.060 eV/Å. The relaxation and the second sampling of k took 53 min of wall time on 16 CPU cores. Far apart the two are cheapest at charges 0 and 0, where they cost (46.309) + (0.000) + (−46.103) + (0.000) = 0.206 eV, counting each one's difference and its correction. Their binding energy is 0.206 − (0.581) = −0.37 ± 0.02 eV, where a positive value means that they attract. The error bar covers the k-points, the corrections and the three relaxations, and leaves out strain between images and the functional. An exchange adds and removes nothing, so the pair costs 0.58 eV under any conditions.

## The K-on-Na antisite with the Na-on-K antisite

The two sites are 3.28 Å apart in the perfect crystal. VASP printed this energy after each step of the relaxation, in eV, and then these last iterations.

```
   1 F= -.22378902E+04 E0= -.22378902E+04  d E =-.795406E-20
   1 F= -.22385623E+04 E0= -.22385623E+04  d E =-.223856E+04
   2 F= -.22386750E+04 E0= -.22386750E+04  d E =-.223867E+04
   3 F= -.22387384E+04 E0= -.22387384E+04  d E =-.223874E+04
   4 F= -.22387634E+04 E0= -.22387634E+04  d E =-.223876E+04
   5 F= -.22387807E+04 E0= -.22387807E+04  d E =-.223878E+04
   6 F= -.22387880E+04 E0= -.22387880E+04  d E =-.223879E+04
   7 F= -.22387945E+04 E0= -.22387945E+04  d E =-.223879E+04
   8 F= -.22387984E+04 E0= -.22387984E+04  d E =-.223880E+04
   9 F= -.22388030E+04 E0= -.22388030E+04  d E =-.223880E+04
  10 F= -.22388061E+04 E0= -.22388061E+04  d E =-.223881E+04
  11 F= -.22388078E+04 E0= -.22388078E+04  d E =-.223881E+04
  12 F= -.22388031E+04 E0= -.22388031E+04  d E =-.223880E+04
  13 F= -.22388097E+04 E0= -.22388097E+04  d E =-.223881E+04
   1 F= -.22388103E+04 E0= -.22388103E+04  d E =-.472310E-26

       N       E                     dE             d eps       ncg     rms          rms(c)
...
DAV:   3    -0.223880626417E+04    0.81441E-01   -0.51333E-01  1052   0.170E+00    0.173E+00
DAV:   4    -0.223881212982E+04   -0.58657E-02   -0.21201E-01  1080   0.889E-01    0.844E-01
DAV:   5    -0.223881066799E+04    0.14618E-02   -0.62109E-02  1064   0.515E-01    0.340E-01
DAV:   6    -0.223881070732E+04   -0.39333E-04   -0.15361E-02  1064   0.254E-01    0.249E-01
DAV:   7    -0.223881046920E+04    0.23812E-03   -0.29612E-03  1008   0.110E-01    0.138E-01
DAV:   8    -0.223881030617E+04    0.16303E-03   -0.15635E-03   816   0.903E-02
   1 F= -.22388103E+04 E0= -.22388103E+04  d E =-.472310E-26

  free  energy   TOTEN  =     -2238.81030617 eV
  energy  without entropy=    -2238.81030617  energy(sigma->0) =    -2238.81030617
```

With the other k-point the same atoms gave this.

```
   1 F= -.22387140E+04 E0= -.22387140E+04  d E =-.208805E-25
```

Among the native defects, the two relaxed states gave these values.

| State | E_defect − E_perfect (eV) | Far atoms' constant (V) | E_corr (eV) | E_f against the pure elements, at E_F = 0 (eV) |
|---|---|---|---|---|
| K-on-Na antisite at 0 | −2.017 | 0.000 | 0.000 | 0.42 |
| Na-on-K antisite at 0 | 2.252 | 0.000 | 0.000 | −0.18 |

The pair's cell lies −2238.8103 − (−2239.5243) = 0.714 eV from the perfect one, and its largest force ended at 0.024 eV/Å. The relaxation and the second sampling of k took 62 min of wall time on 16 CPU cores. Far apart the two are cheapest at charges 0 and 0, where they cost (−2.017) + (0.000) + (2.252) + (0.000) = 0.236 eV, counting each one's difference and its correction. Their binding energy is 0.236 − (0.714) = −0.48 ± 0.02 eV, where a positive value means that they attract. The error bar covers the k-points, the corrections and the three relaxations, and leaves out strain between images and the functional. An exchange adds and removes nothing, so the pair costs 0.71 eV under any conditions.

## The Ag-on-K antisite with the K-on-Ag antisite

The two sites are 3.23 Å apart in the perfect crystal. VASP printed this energy after each step of the relaxation, in eV, and then these last iterations.

```
   1 F= -.22361323E+04 E0= -.22361323E+04  d E =-.364802E-16
   1 F= -.22374102E+04 E0= -.22374102E+04  d E =-.223741E+04
   2 F= -.22379985E+04 E0= -.22379985E+04  d E =-.223800E+04
   3 F= -.22382626E+04 E0= -.22382626E+04  d E =-.223826E+04
   4 F= -.22383548E+04 E0= -.22383548E+04  d E =-.223835E+04
   5 F= -.22384169E+04 E0= -.22384169E+04  d E =-.223842E+04
   6 F= -.22384572E+04 E0= -.22384572E+04  d E =-.223846E+04
   7 F= -.22384873E+04 E0= -.22384873E+04  d E =-.223849E+04
   8 F= -.22385209E+04 E0= -.22385209E+04  d E =-.223852E+04
   9 F= -.22385673E+04 E0= -.22385673E+04  d E =-.223857E+04
  10 F= -.22386029E+04 E0= -.22386029E+04  d E =-.223860E+04
  11 F= -.22386468E+04 E0= -.22386468E+04  d E =-.223865E+04
  12 F= -.22386925E+04 E0= -.22386925E+04  d E =-.223869E+04
  13 F= -.22386647E+04 E0= -.22386647E+04  d E =-.223866E+04
  14 F= -.22387208E+04 E0= -.22387208E+04  d E =-.223872E+04
  15 F= -.22387353E+04 E0= -.22387353E+04  d E =-.223874E+04
  16 F= -.22387409E+04 E0= -.22387409E+04  d E =-.223874E+04
  17 F= -.22387492E+04 E0= -.22387492E+04  d E =-.223875E+04
  18 F= -.22387558E+04 E0= -.22387558E+04  d E =-.223876E+04
  19 F= -.22387611E+04 E0= -.22387611E+04  d E =-.223876E+04
  20 F= -.22387799E+04 E0= -.22387799E+04  d E =-.223878E+04
  21 F= -.22388439E+04 E0= -.22388439E+04  d E =-.223884E+04
  22 F= -.22388687E+04 E0= -.22388687E+04  d E =-.223887E+04
  23 F= -.22387947E+04 E0= -.22387947E+04  d E =-.223879E+04
  24 F= -.22388983E+04 E0= -.22388983E+04  d E =-.223890E+04
  25 F= -.22389099E+04 E0= -.22389099E+04  d E =-.223891E+04
  26 F= -.22389176E+04 E0= -.22389176E+04  d E =-.223892E+04
   1 F= -.22389194E+04 E0= -.22389194E+04  d E =-.411025E-17

       N       E                     dE             d eps       ncg     rms          rms(c)
...
DAV:   3    -0.223891659542E+04    0.46552E-01   -0.20617E-01   992   0.104E+00    0.987E-01
DAV:   4    -0.223892101427E+04   -0.44188E-02   -0.11381E-01  1136   0.607E-01    0.520E-01
DAV:   5    -0.223891963618E+04    0.13781E-02   -0.27041E-02  1160   0.304E-01    0.257E-01
DAV:   6    -0.223891962448E+04    0.11706E-04   -0.60379E-03   952   0.134E-01    0.165E-01
DAV:   7    -0.223891942207E+04    0.20241E-03   -0.23017E-03   856   0.850E-02    0.868E-02
DAV:   8    -0.223891941674E+04    0.53305E-05   -0.73837E-04   704   0.510E-02
   1 F= -.22389194E+04 E0= -.22389194E+04  d E =-.411025E-17

  free  energy   TOTEN  =     -2238.91941674 eV
  energy  without entropy=    -2238.91941674  energy(sigma->0) =    -2238.91941674
```

With the other k-point the same atoms gave this.

```
   1 F= -.22388346E+04 E0= -.22388346E+04  d E =-.439617E-33
```

Among the native defects, the two relaxed states gave these values.

| State | E_defect − E_perfect (eV) | Far atoms' constant (V) | E_corr (eV) | E_f against the pure elements, at E_F = 0 (eV) |
|---|---|---|---|---|
| Ag-on-K antisite at 0 | −13.536 | 0.000 | 0.000 | 1.79 |
| K-on-Ag antisite at 0 | 13.924 | 0.000 | 0.000 | −1.40 |

The pair's cell lies −2238.9194 − (−2239.5243) = 0.605 eV from the perfect one, and its largest force ended at 0.036 eV/Å. The relaxation and the second sampling of k took 92 min of wall time on 16 CPU cores. Far apart the two are cheapest at charges 0 and 0, where they cost (−13.536) + (0.000) + (13.924) + (0.000) = 0.388 eV, counting each one's difference and its correction. Their binding energy is 0.388 − (0.605) = −0.22 ± 0.02 eV, where a positive value means that they attract. The error bar covers the k-points, the corrections and the three relaxations, and leaves out strain between images and the functional. An exchange adds and removes nothing, so the pair costs 0.60 eV under any conditions.

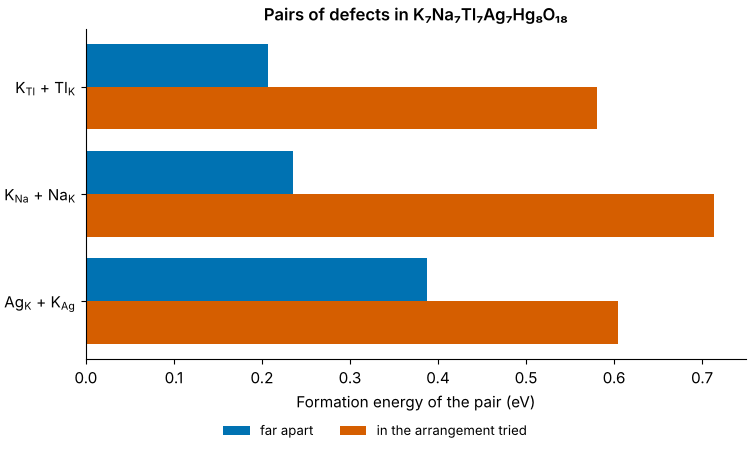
Each neutral pair's formation energy with its two defects far apart, and with the second on the nearest site of its kind to the first one's chosen site, which needn't be the closest pair in the crystal. The difference is their binding energy. A subscript is the site.

One arrangement of each pair was tried: the first defect on its chosen site, and the second on the nearest to that, which needn't be its own best. Another may bind more strongly.
